# Inelastic neutron scattering: Sc3Si2As3F32, polymorph S3

The nominal charges in Sc3Si2As3F32 are Sc +3, Si +4, As +5 and F -1.

The phonons here are calculated in the learned interatomic potential that was used for the structure search.

A neutron that creates a phonon loses that phonon's energy, so the scattering at each momentum transfer Q maps the spectrum. For one mode of angular frequency ω and eigenvector e, the strength is |Σ b·exp(−Q·U·Q/2)·(Q·e)/√m|²·(n + 1)·ħ/(2ω). Σ runs over the primitive cell's N atoms, b is the natural element's coherent scattering length in pymatgen's table, U the atom's mean square displacement, m its mass and n the mode's occupation. The dynamical matrix is taken at Q with the atoms' positions in its phases, so e already holds the phase factor through which the atoms interfere. S(Q, E) is the sum of the strengths in an energy bin, averaged over the directions of Q, and divided by N and by the bin's width. Modes under 0.1 THz are left out.

## Polymorph S3

The phonons are the learned potential's, from a supercell of 2840 atoms. In each of 40 shells of Q, 0.25 1/Å thick, 100 vectors were drawn at random. The table gives S(Q, E) in thousandths of fm² per meV and atom, averaged over ranges of Q in 1/Å. Empty rows are skipped. Below the optical modes the scattering comes from few of the vectors, and is the least sure. Warming fills the low modes, but its thermal factor also weakens every one-phonon line, so the warm spectrum can lie under the cold one at high energies.

| Energy (meV) | 20 K, Q 0 to 2 | 20 K, Q 2 to 4 | 20 K, Q 4 to 6 | 20 K, Q 6 to 8 | 20 K, Q 8 to 10 | 300 K, Q 2 to 10 |
| --- | --- | --- | --- | --- | --- | --- |
| 0.0 to 2.6 | 11.1 | 124.1 | 285.2 | 400.2 | 599.8 | 739.1 |
| 2.6 to 5.2 | 14.0 | 126.7 | 317.1 | 441.9 | 631.8 | 440.2 |
| 5.2 to 7.8 | 9.9 | 88.6 | 214.7 | 319.6 | 449.2 | 225.7 |
| 7.8 to 10.4 | 7.9 | 75.1 | 177.3 | 261.3 | 372.4 | 151.5 |
| 10.4 to 13.0 | 4.6 | 46.2 | 107.4 | 162.7 | 236.4 | 87.3 |
| 13.0 to 15.6 | 1.7 | 24.1 | 53.8 | 91.2 | 123.4 | 46.2 |
| 15.6 to 18.2 | 2.3 | 24.5 | 59.1 | 107.8 | 140.4 | 57.8 |
| 18.2 to 20.8 | 1.6 | 12.7 | 31.1 | 58.9 | 77.4 | 30.1 |
| 20.8 to 23.4 | 1.1 | 13.7 | 30.8 | 57.1 | 78.4 | 27.0 |
| 23.4 to 26.0 | 0.7 | 8.5 | 19.3 | 37.9 | 49.4 | 16.8 |
| 26.0 to 28.7 | 1.1 | 12.8 | 30.2 | 56.3 | 74.2 | 23.6 |
| 28.7 to 31.3 | 1.5 | 16.1 | 37.5 | 65.0 | 81.7 | 21.1 |
| 31.3 to 33.9 | 2.3 | 19.0 | 46.7 | 78.7 | 103.5 | 21.0 |
| 33.9 to 36.5 | 2.1 | 14.3 | 35.0 | 57.4 | 79.6 | 16.1 |
| 36.5 to 39.1 | 0.9 | 7.4 | 17.7 | 30.8 | 44.3 | 11.1 |
| 39.1 to 41.7 | 0.5 | 3.5 | 8.9 | 15.3 | 23.6 | 6.2 |
| 41.7 to 44.3 | 1.5 | 8.6 | 21.6 | 36.2 | 50.3 | 10.5 |
| 44.3 to 46.9 | 3.3 | 15.7 | 43.5 | 71.8 | 97.7 | 15.7 |
| 46.9 to 49.5 | 3.5 | 14.7 | 42.7 | 68.9 | 95.1 | 14.8 |
| 49.5 to 52.1 | 1.0 | 5.8 | 15.4 | 27.6 | 38.4 | 7.5 |
| 52.1 to 54.7 | 0.9 | 4.3 | 13.2 | 22.1 | 30.5 | 7.9 |
| 54.7 to 57.3 | 0.2 | 0.9 | 2.5 | 4.0 | 6.5 | 1.6 |
| 57.3 to 59.9 | 0.9 | 5.0 | 14.9 | 22.4 | 36.6 | 8.5 |
| 59.9 to 62.5 | 0.5 | 2.5 | 7.7 | 12.2 | 19.1 | 3.8 |
| 62.5 to 65.1 | 0.7 | 3.0 | 9.4 | 14.1 | 21.6 | 4.8 |
| 65.1 to 67.7 | 0.5 | 2.9 | 8.4 | 12.7 | 19.0 | 4.1 |
| 67.7 to 70.3 | 0.4 | 1.8 | 5.3 | 8.3 | 12.4 | 2.5 |
| 70.3 to 72.9 | 0.1 | 0.5 | 1.4 | 2.6 | 3.1 | 0.8 |
| 72.9 to 75.5 | 0.3 | 1.3 | 3.4 | 4.8 | 7.6 | 1.8 |
| 75.5 to 78.1 | 0.5 | 2.1 | 6.1 | 9.2 | 14.5 | 3.3 |
| 78.1 to 80.8 | 0.1 | 0.5 | 1.3 | 1.6 | 3.1 | 0.7 |
| 80.8 to 83.4 | 0.1 | 0.5 | 1.1 | 2.1 | 2.9 | 0.7 |
| 83.4 to 86.0 | 0.1 | 0.9 | 2.1 | 3.4 | 5.5 | 1.1 |
| 86.0 to 88.6 | 0.6 | 2.4 | 6.0 | 10.0 | 14.3 | 1.9 |
| 88.6 to 91.2 | 0.5 | 1.3 | 3.7 | 6.6 | 9.0 | 1.5 |
| 91.2 to 93.8 | 0.2 | 0.8 | 1.8 | 3.7 | 4.2 | 0.5 |
| 93.8 to 96.4 | 0.2 | 0.9 | 1.8 | 3.4 | 4.4 | 0.5 |
| 96.4 to 99.0 | 0.7 | 3.3 | 7.0 | 13.6 | 16.9 | 1.9 |
| 99.0 to 101.6 | 0.6 | 2.3 | 4.9 | 9.7 | 11.8 | 1.1 |
| 101.6 to 104.2 | 0.1 | 0.8 | 1.7 | 3.8 | 4.5 | 0.7 |
| 119.8 to 122.4 | 0.1 | 0.8 | 1.1 | 3.0 | 2.7 | 0.4 |
| 125.0 to 127.6 | 0.1 | 0.8 | 1.1 | 2.4 | 2.2 | 0.2 |
| 127.6 to 130.2 | 0.1 | 1.4 | 1.7 | 4.5 | 3.9 | 0.4 |
| 130.2 to 132.8 | 0.1 | 1.4 | 1.8 | 4.7 | 4.2 | 0.5 |

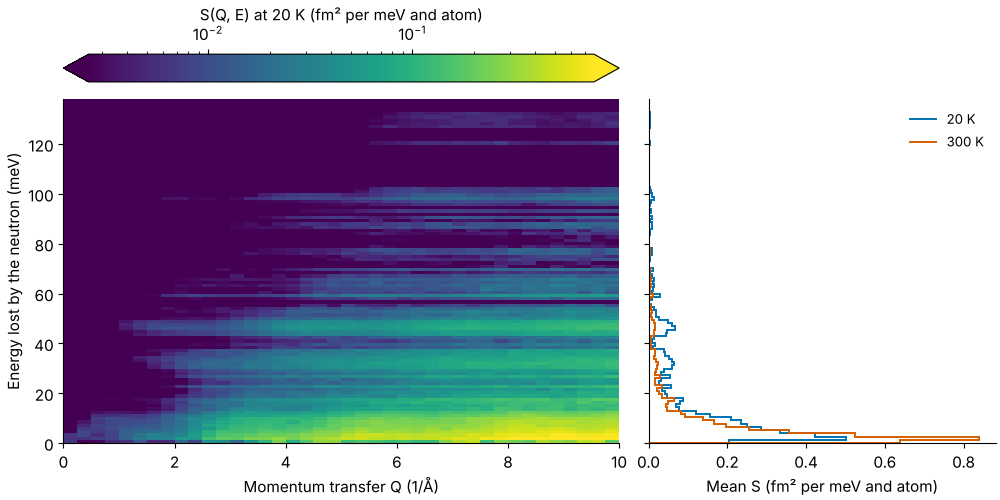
The coherent one-phonon scattering by a powder of S3 at 20 K (left, on a logarithmic scale), and its mean over Q from 2 to 10 1/Å at two temperatures (right). The speckle comes from sampling 100 vectors in each shell of Q.

These are the peaks of the mean spectrum at 20 K. A peak is a bin, 1.30 meV wide, that stands over three combined standard errors above the dip between it and any higher one. The search starts after the first bin that lies wholly above 0.1 THz, and at most the ten highest are listed. The spectrum is highest at 2.0 meV, with S = 0.5007 ±0.0145, but that bin doesn't pass this test, so the table omits it.

| Energy (meV) | THz | S (fm² per meV and atom) | Standard error of S over ten batches of directions |
| --- | --- | --- | --- |
| 17.6 | 4.25 | 0.0866 | ±0.0016 |
| 22.8 | 5.51 | 0.0562 | ±0.0008 |
| 26.7 | 6.46 | 0.0540 | ±0.0008 |
| 31.9 | 7.72 | 0.0649 | ±0.0006 |
| 39.7 | 9.61 | 0.0157 | ±0.0003 |
| 46.2 | 11.18 | 0.0667 | ±0.0005 |
| 52.7 | 12.75 | 0.0199 | ±0.0006 |
| 59.3 | 14.33 | 0.0299 | ±0.0007 |
| 63.2 | 15.27 | 0.0134 | ±0.0003 |
| 65.8 | 15.90 | 0.0133 | ±0.0002 |

## Limits

As a test, six supercells were drawn from the harmonic phonons' own distribution of displacements, with zero-point motion. This is the rms force that the harmonic constants miss in them, as a share of the whole, at the first of 100, 300 and 600 K where it passes 40%. The test's supercell is smaller than the phonons', and has harmonic constants of its own. A large share need not shift an element's mean frequency much.

| T (K) | All atoms of S3 | F | Si | Sc | As |
| --- | --- | --- | --- | --- | --- |
| 300 | 57% | 66% | 44% | 29% | 32% |

The bars cover the sampling alone. Incoherent scattering, absorption, scattering by several phonons and the modes' widths are left out, as is which Q and E an instrument can reach. With the force constants interpolated between the supercell's own wave vectors, S3 has imaginary modes down to 0.52i THz, which are left out of any sum that meets them. At q = (1/5, 1/5, 1/5) in the conventional cell's reciprocal axes, interpolation gives 0.52i THz, and a supercell that holds that wave vector gives 0.25 THz. So that mode is an artefact of the interpolation. False softness tends to overstate the atoms' thermal motion, and makes other values that hang on the lowest modes less sure. In S3 57% of the rms force at 300 K isn't harmonic, so its values at that temperature and above are rough. No separate long-range electric term is added to the phonons, so the splitting of longitudinal from transverse optical modes is missing at Γ and rough near it.
